# Phonon polaritons: Yb4Pb3Se3N12, polymorph S42

The nominal charges in Yb4Pb3Se3N12 are Yb +3, Pb +4, Se +4 and N -3.

The modes are from r²SCAN+rVV10 with a Hubbard U of 4.28 eV on Yb, and the response to a field from HSE06, in our DFT code. The log of the vibrations tells of the spins and the U. The mode at 9 cm⁻¹ (A) can't be told from zero, as the noise in the force constants is worth up to 11 cm⁻¹ there. Such modes are left out below.

Light and a polar vibration of the same frequency mix into a phonon polariton. Its wave vector is k = 2πν√ε(ν), where ε(ν) is ε∞ plus each mode's S/(ν₀² − ν²). The strengths S follow from the Born charges and the modes, and are printed in the log of the infrared spectrum.

With ε∞ of 7.280, 8.216 and 2.888 along x, y and z, and without damping, these give the following. A dash marks a negative permittivity, at which no wave travels. Only the diagonal is used, which is approximate in a crystal of this low symmetry.

| cm⁻¹ | ε xx | ε yy | ε zz | k/2π along x, y, z's fields (cm⁻¹) |
| --- | --- | --- | --- | --- |
| 40.4 | 37.22 | 151.65 | 2.70 | 246 498 66 |
| 80.4 | 60.34 | -45.29 | 3.37 | 625 – 148 |
| 120.4 | -13.06 | -9.41 | 2.87 | – – 204 |
| 160.4 | 2.70 | 8.14 | 2.95 | 263 458 275 |
| 200.4 | 7.26 | 10.96 | 2.98 | 540 663 346 |
| 240.4 | 9.71 | 16.68 | 3.11 | 749 982 424 |
| 280.4 | 12.16 | 32.00 | 3.18 | 978 1586 500 |
| 320.4 | 16.49 | 48.40 | 3.26 | 1301 2229 579 |
| 360.4 | 35.82 | -9.27 | 3.39 | 2157 – 663 |
| 400.4 | -22.52 | 0.21 | 4.15 | – 184 816 |
| 440.4 | -1.77 | 0.13 | 2.18 | – 158 650 |
| 480.4 | 1.04 | 3.22 | 6.01 | 491 863 1178 |
| 520.4 | 3.05 | 4.41 | 5.45 | 909 1093 1215 |
| 560.4 | 4.10 | 5.16 | 1.86 | 1134 1273 764 |
| 600.4 | 4.76 | 5.69 | 2.33 | 1309 1432 917 |
| 640.4 | 5.21 | 6.08 | 2.51 | 1461 1579 1015 |
| 680.4 | 5.54 | 6.38 | 2.61 | 1601 1718 1098 |
| 720.4 | 5.79 | 6.62 | 2.66 | 1733 1853 1176 |
| 760.4 | 5.98 | 6.81 | 2.71 | 1860 1984 1251 |
| 800.4 | 6.14 | 6.96 | 2.73 | 1984 2112 1323 |
| 840.4 | 6.27 | 7.10 | 2.76 | 2104 2239 1395 |
| 880.4 | 6.38 | 7.21 | 2.77 | 2223 2364 1466 |
| 920.4 | 6.47 | 7.30 | 2.79 | 2341 2487 1537 |
| 960.4 | 6.54 | 7.38 | 2.80 | 2457 2610 1607 |
| 1000.4 | 6.61 | 7.45 | 2.81 | 2572 2731 1676 |
| 1040.4 | 6.67 | 7.52 | 2.82 | 2686 2852 1746 |
| 1080.4 | 6.72 | 7.57 | 2.82 | 2800 2973 1815 |
| 1120.4 | 6.76 | 7.62 | 2.83 | 2913 3093 1884 |
| 1160.4 | 6.80 | 7.66 | 2.83 | 3026 3212 1953 |
| 1200.4 | 6.83 | 7.70 | 2.84 | 3138 3331 2022 |
| 1240.4 | 6.86 | 7.74 | 2.84 | 3250 3450 2091 |
| 1280.4 | 6.89 | 7.77 | 2.84 | 3361 3568 2160 |
| 1320.4 | 6.92 | 7.79 | 2.85 | 3472 3686 2228 |
| 1360.4 | 6.94 | 7.82 | 2.85 | 3583 3804 2297 |
| 1400.4 | 6.96 | 7.84 | 2.85 | 3694 3922 2365 |
| 1440.4 | 6.98 | 7.86 | 2.86 | 3805 4039 2434 |
| 1480.4 | 6.99 | 7.88 | 2.86 | 3915 4157 2502 |
| 1520.4 | 7.01 | 7.90 | 2.86 | 4026 4274 2571 |
| 1560.4 | 7.02 | 7.92 | 2.86 | 4136 4391 2639 |
| 1600.4 | 7.04 | 7.93 | 2.86 | 4246 4508 2708 |
| 1640.4 | 7.05 | 7.95 | 2.86 | 4356 4624 2776 |
| 1680.4 | 7.06 | 7.96 | 2.86 | 4465 4741 2844 |
| 1720.4 | 7.07 | 7.97 | 2.87 | 4575 4858 2913 |
| 1760.4 | 7.08 | 7.98 | 2.87 | 4685 4974 2981 |
| 1800.4 | 7.09 | 7.99 | 2.87 | 4794 5090 3049 |
| 1840.4 | 7.10 | 8.00 | 2.87 | 4904 5207 3117 |
| 1880.4 | 7.11 | 8.01 | 2.87 | 5013 5323 3186 |
| 1920.4 | 7.11 | 8.02 | 2.87 | 5122 5439 3254 |
| 1960.4 | 7.12 | 8.03 | 2.87 | 5231 5555 3322 |
| 2000.4 | 7.13 | 8.04 | 2.87 | 5341 5671 3390 |
| 2040.4 | 7.13 | 8.04 | 2.87 | 5450 5787 3459 |
| 2080.4 | 7.14 | 8.05 | 2.87 | 5559 5903 3527 |
| 2120.4 | 7.14 | 8.06 | 2.87 | 5668 6019 3595 |
| 2160.4 | 7.15 | 8.06 | 2.88 | 5777 6135 3663 |
| 2200.4 | 7.15 | 8.07 | 2.88 | 5886 6250 3731 |
| 2240.4 | 7.16 | 8.07 | 2.88 | 5995 6366 3800 |
| 2280.4 | 7.16 | 8.08 | 2.88 | 6103 6482 3868 |
| 2320.4 | 7.17 | 8.08 | 2.88 | 6212 6597 3937 |
| 2360.4 | 7.17 | 8.09 | 2.88 | 6321 6713 4006 |
| 2400.4 | 7.17 | 8.09 | 2.84 | 6430 6829 4044 |
| 2440.4 | 7.18 | 8.10 | 2.88 | 6539 6944 4138 |
| 2480.4 | 7.18 | 8.10 | 2.88 | 6647 7060 4207 |
| 2520.4 | 7.19 | 8.10 | 2.88 | 6756 7175 4275 |
| 2560.4 | 7.19 | 8.11 | 2.88 | 6865 7290 4344 |
| 2600.4 | 7.19 | 8.11 | 2.88 | 6973 7406 4412 |
| 2640.4 | 7.19 | 8.11 | 2.88 | 7082 7521 4480 |
| 2680.4 | 7.20 | 8.12 | 2.88 | 7190 7637 4548 |
| 2720.4 | 7.20 | 8.12 | 2.88 | 7299 7752 4616 |
| 2760.4 | 7.20 | 8.12 | 2.88 | 7408 7867 4684 |
| 2800.4 | 7.20 | 8.13 | 2.88 | 7516 7983 4753 |
| 2840.4 | 7.21 | 8.13 | 2.88 | 7625 8098 4821 |
| 2880.4 | 7.21 | 8.13 | 2.88 | 7733 8213 4889 |
| 2920.4 | 7.21 | 8.13 | 2.88 | 7842 8329 4957 |
| 2960.4 | 7.21 | 8.14 | 2.88 | 7950 8444 5025 |
| 3000.4 | 7.21 | 8.14 | 2.88 | 8058 8559 5093 |

Where some of the whole tensor's principal values are negative and others positive the crystal is hyperbolic, and guides light on cones. These are the ranges over which the number of negative values stays the same, leaving out those narrower than 3 cm⁻¹:

| From (cm⁻¹) | To (cm⁻¹) | Signs |
| --- | --- | --- |
| 52 | 56 | one principal value negative |
| 61 | 74 | one principal value negative |
| 78 | 87 | one principal value negative |
| 88 | 91 | one principal value negative |
| 103 | 107 | two negative |
| 109 | 123 | two negative |
| 124 | 137 | two negative |
| 138 | 141 | one principal value negative |
| 147 | 152 | one principal value negative |
| 306 | 315 | one principal value negative |
| 326 | 380 | one principal value negative |
| 381 | 399 | two negative |
| 400 | 404 | one principal value negative |
| 406 | 415 | one principal value negative |
| 415 | 419 | two negative |
| 419 | 430 | one principal value negative |
| 430 | 439 | two negative |
| 440 | 447 | one principal value negative |
| 454 | 469 | one principal value negative |
| 494 | 503 | one principal value negative |
| 525 | 534 | one principal value negative |

A flat face binds a surface polariton near where ε rises through −1, and a small sphere resonates where it rises through −2. Taking each axis as if it were isotropic, and leaving out crossings that lie within 1 cm⁻¹ of a mode with strength along that axis:

| Axis | ε = −1 (cm⁻¹) | ε = −2 (cm⁻¹) |
| --- | --- | --- |
| x | 139, 150, 444, 463 | 137, 150, 439, 460 |
| y | 135, 165, 315, 393, 437 | 91, 132, 315, 387, 417, 435 |
| z | 501, 531 | 500, 529 |

With a break of under 0.5 cm⁻¹ taken as none, the widest band in which ε is under −1 is 380.9–443.5 cm⁻¹ along x, 325.3–393.3 cm⁻¹ along y and 493.5–501.3 cm⁻¹ along z. Such a band can end within 1 cm⁻¹ of a mode, and so at a crossing that the table leaves out.

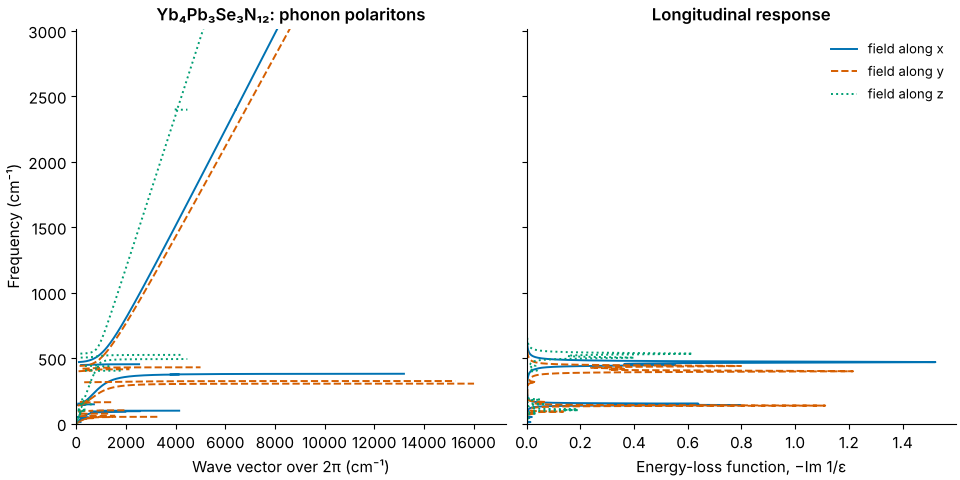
Left: the dispersion of light in polymorph S42 of Yb4Pb3Se3N12, without damping, for a field along each Cartesian axis. No wave travels where a curve is missing. Right: the energy-loss function with the assumed widths, which peaks at the longitudinal frequencies.

The widest ranges over which it is hyperbolic without a break, on a grid with steps of 0.50 cm⁻¹, are 326–439, 124–141 and 454–469 cm⁻¹.
